# The electronic properties of each polymorph of YMnCNO3

The nominal charges in YMnCNO3 are Y +3, Mn +2, C +4, N -3 and O -2. A search with a learned interatomic potential found its low states, of which a few were chosen to stand for the rest. The states were relaxed in DFT (VASP 6.6.1, r²SCAN+rVV10, PAW, a cutoff of 600 eV, no spin-orbit coupling and no U), keeping their symmetry. They were picked by the potential's energies, as the lowest states of the close polymorphs and of some unlike ones, with samples of the orderings, so some low states are left out. The relaxations used a coarser k-mesh than the final energies and bands. Spins started parallel, so other magnetic orders weren't tried here. A structure is given by its space group, its conventional cell in Å and degrees, and one atom of each site, with its Wyckoff position and fractional coordinates. Wave vectors and meshes refer to the primitive cell that was calculated, which isn't always the one printed. An atom's neighbours are those within 1.2 times the distance of its nearest, with each distance scaled by the two atoms' covalent radii, and any within the sum of those radii.

The states, with their space group (at a looser tolerance than in the listed structures), their energy in meV per atom above the lowest in DFT and in the learned potential, their volume in Å³/atom, and their r²SCAN+rVV10 gap in eV:
S17 (an ordered state), P1: 0.0, +3.5, 12.13, 1.95, spin-polarised
S1 (an ordered state), P-1: +0.3, 0.0, 12.36, 2.01, spin-polarised
F1-1 (one ordering of polymorph F1), P1: +0.6, +1.7, 12.23, 1.95, spin-polarised
S3 (an ordered state), P2: +1.5, +1.4, 12.37, 1.28, spin-polarised
F3-1 (one ordering of polymorph F3), P1: +1.8, +2.2, 12.08, 1.60, spin-polarised
S4 (an ordered state), P1: +1.9, +1.4, 12.31, 1.30, spin-polarised
S5 (an ordered state), P-1: +2.2, +1.6, 12.46, 1.73, spin-polarised
F2-1 (one ordering of polymorph F2), P1: +2.4, +2.1, 11.94, 2.03, spin-polarised
S8 (an ordered state), Pc: +2.8, +2.2, 12.38, 2.12, spin-polarised
F2-7 (an ordering of polymorph F2), P1: +5.4, +8.2, 11.82, 1.95, spin-polarised
F3-4 (an ordering of polymorph F3), P1: +8.7, +8.9, 12.04, 1.71, spin-polarised
F1-5 (an ordering of polymorph F1), P1: +9.9, +10.2, 12.05, 1.85, spin-polarised
F2-31 (an ordering of polymorph F2), P1: +13.4, +13.5, 11.91, 2.05, not fully relaxed, spin-polarised
F1-SQS (a special quasirandom structure of polymorph F1), P1: +13.9, +25.6, 12.22, 2.07, spin-polarised
S973 (an ordered state), Cmce: +34.4, +38.1, 11.29, 2.24, spin-polarised
S737 (an ordered state), P21/c: +38.8, +29.9, 13.49, 1.96, spin-polarised
S848 (an ordered state), P1: +51.2, +34.3, 12.52, 0.24, spin-polarised

The polymorphs in DFT, with the static energy of the lowest state calculated for each, in meV per atom above the lowest of all and then against the competing mixture:
S17: 0.0, +67.1
S1: +0.3, +67.4
F1: +0.6, +67.6
S3: +1.5, +68.6
F3: +1.8, +68.9
S4: +1.9, +69.0
S5: +2.2, +69.3
F2: +2.4, +69.4
S8: +2.8, +69.9
S973: +34.4, +101.5
S737: +38.8, +105.9
S848: +51.2, +118.2
In static DFT YMnCNO3 lies 67.1 meV/atom above MnO, Y2O3, C, N2 and Y2CO5, which are DFT's lowest mixture of the solids that the potential put in a mixture at any temperature. With the potential's free energies shifted by DFT, the lowest polymorph with DFT and its free energy above the products in meV per atom are S17 at +75.4 at 100 K, S17 at +94.4 at 300 K, S17 at +108.6 at 450 K, S17 at +122.7 at 600 K and S17 at +150.1 at 900 K. On that basis, at 100, 300, 450, 600 and 900 K YMnCNO3 is unstable, and would split into C, MnO, Y2CO5, Y2O3 and N2 gas.

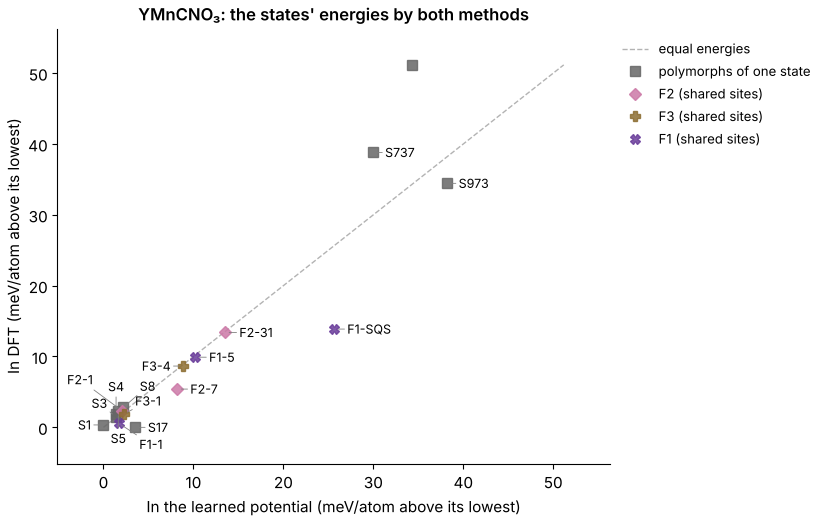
The static energies of the 17 states calculated in r²SCAN+rVV10 against the learned potential's, by polymorph. DFT puts S17 lowest, and the potential's lowest of these, S1, 0.3 meV/atom above it. After a common shift the two differ by 5.6 meV/atom, as a root mean square.

## Each polymorph's properties

Each polymorph has its own properties, averaged over its own orderings and no others. An ordering's share is the potential's, for all the orderings that it stands for, times the Boltzmann factor of what DFT changes in the energy of its cell. Where one ordering's DFT energy is rough, its polymorph keeps the potential's shares, and DFT moves no weight. An error of 1 meV per atom in a large cell is several kT, so DFT's shares can fall on one ordering by chance, and the average under the potential's own shares follows in brackets. The spread is that over the orderings. The polymorphs' properties are for static structures, with no thermal expansion and no shift of the gap by vibrations.

Polymorph S17, which is taken as one ordered structure:
volume: 12.13 Å³/atom
r²SCAN+rVV10 gap: 1.950 eV
r²SCAN+rVV10 direct gap: 2.322 eV
net moment: 0.714 μB/atom
mean inverse hole mass: 0.24 per electron mass
mean inverse electron mass: 0.54 per electron mass

Polymorph S1, which is taken as one ordered structure:
volume: 12.36 Å³/atom
r²SCAN+rVV10 gap: 2.006 eV
r²SCAN+rVV10 direct gap: 2.570 eV
net moment: 0.714 μB/atom
mean inverse hole mass: 0.38 per electron mass
mean inverse electron mass: 0.10 per electron mass

Polymorph F1 at 100 K: F1-1 100%. That is 1.0 effective orderings, and the weights are the potential's.
volume: 12.23 Å³/atom
r²SCAN+rVV10 gap: 1.955 eV
r²SCAN+rVV10 direct gap: 2.473 eV
net moment: 0.714 μB/atom
mean inverse hole mass: 0.43 per electron mass
mean inverse electron mass: 0.55 per electron mass

Polymorph F1 at 200 K: F1-1 100%. That is 1.0 effective orderings, and the weights are the potential's.
volume: 12.23 Å³/atom, spread 0.00 (12.23)
r²SCAN+rVV10 gap: 1.955 eV
r²SCAN+rVV10 direct gap: 2.473 eV, spread 0.000 (2.473)
net moment: 0.714 μB/atom
mean inverse hole mass: 0.43 per electron mass, spread 0.00 (0.43)
mean inverse electron mass: 0.55 per electron mass, spread 0.00 (0.55)

Polymorph F1 at 300 K: F1-1 100%. That is 1.0 effective orderings, and DFT moved under 0.05% of the weight.
volume: 12.23 Å³/atom, spread 0.00 (12.23)
r²SCAN+rVV10 gap: 1.955 eV, spread 0.001 (1.955)
r²SCAN+rVV10 direct gap: 2.473 eV, spread 0.002 (2.473)
net moment: 0.714 μB/atom
mean inverse hole mass: 0.43 per electron mass, spread 0.00 (0.43)
mean inverse electron mass: 0.55 per electron mass, spread 0.00 (0.55)

Polymorph F1 at 450 K: F1-1 100%. That is 1.0 effective orderings, and DFT moved 0.4% of the weight.
volume: 12.23 Å³/atom, spread 0.01 (12.23)
r²SCAN+rVV10 gap: 1.954 eV, spread 0.005 (1.954)
r²SCAN+rVV10 direct gap: 2.473 eV, spread 0.012 (2.472)
net moment: 0.714 μB/atom
mean inverse hole mass: 0.43 per electron mass, spread 0.01 (0.43)
mean inverse electron mass: 0.54 per electron mass, spread 0.02 (0.54)

Polymorph F1 at 600 K: F1-1 98%, F1-5 2.0%. That is 1.0 effective orderings, and DFT moved 1.9% of the weight.
volume: 12.22 Å³/atom, spread 0.02 (12.22)
r²SCAN+rVV10 gap: 1.952 eV, spread 0.015 (1.950)
r²SCAN+rVV10 direct gap: 2.468 eV, spread 0.034 (2.463)
net moment: 0.714 μB/atom
mean inverse hole mass: 0.42 per electron mass, spread 0.02 (0.42)
mean inverse electron mass: 0.54 per electron mass, spread 0.06 (0.53)

Polymorph F1 at 750 K: F1-1 93%, F1-5 7.4%. That is 1.2 effective orderings, and DFT moved 4.8% of the weight.
volume: 12.21 Å³/atom, spread 0.05 (12.21)
r²SCAN+rVV10 gap: 1.947 eV, spread 0.028 (1.942)
r²SCAN+rVV10 direct gap: 2.455 eV, spread 0.063 (2.444)
net moment: 0.714 μB/atom
mean inverse hole mass: 0.41 per electron mass, spread 0.04 (0.41)
mean inverse electron mass: 0.51 per electron mass, spread 0.12 (0.49)

Polymorph F1 at 900 K: F1-1 83%, F1-5 17%. That is 1.4 effective orderings, and DFT moved 7.6% of the weight.
volume: 12.20 Å³/atom, spread 0.07 (12.18)
r²SCAN+rVV10 gap: 1.936 eV, spread 0.041 (1.928)
r²SCAN+rVV10 direct gap: 2.431 eV, spread 0.092 (2.413)
net moment: 0.714 μB/atom
mean inverse hole mass: 0.40 per electron mass, spread 0.06 (0.38)
mean inverse electron mass: 0.47 per electron mass, spread 0.17 (0.43)

Polymorph F1 at 1050 K: F1-1 69%, F1-5 31%. That is 1.7 effective orderings, and DFT moved 8.9% of the weight.
volume: 12.17 Å³/atom, spread 0.08 (12.16)
r²SCAN+rVV10 gap: 1.922 eV, spread 0.050 (1.912)
r²SCAN+rVV10 direct gap: 2.399 eV, spread 0.112 (2.377)
net moment: 0.714 μB/atom
mean inverse hole mass: 0.38 per electron mass, spread 0.08 (0.36)
mean inverse electron mass: 0.41 per electron mass, spread 0.21 (0.37)

Polymorph F1 at 1200 K: F1-1 56%, F1-5 44%. That is 2.0 effective orderings, and DFT moved 8.6% of the weight.
volume: 12.15 Å³/atom, spread 0.09 (12.13)
r²SCAN+rVV10 gap: 1.907 eV, spread 0.054 (1.897)
r²SCAN+rVV10 direct gap: 2.365 eV, spread 0.120 (2.345)
net moment: 0.714 μB/atom
mean inverse hole mass: 0.35 per electron mass, spread 0.08 (0.34)
mean inverse electron mass: 0.35 per electron mass, spread 0.22 (0.31)

Polymorph F1 at 1500 K: F1-5 67%, F1-1 33%. That is 1.8 effective orderings, and DFT moved 5.8% of the weight.
volume: 12.11 Å³/atom, spread 0.08 (12.10)
r²SCAN+rVV10 gap: 1.882 eV, spread 0.051 (1.876)
r²SCAN+rVV10 direct gap: 2.312 eV, spread 0.114 (2.297)
net moment: 0.714 μB/atom
mean inverse hole mass: 0.31 per electron mass, spread 0.08 (0.30)
mean inverse electron mass: 0.25 per electron mass, spread 0.21 (0.22)

Polymorph F1 at 1800 K: F1-5 80%, F1-1 20%. That is 1.5 effective orderings, and DFT moved 3.4% of the weight.
volume: 12.09 Å³/atom, spread 0.07 (12.08)
r²SCAN+rVV10 gap: 1.868 eV, spread 0.043 (1.864)
r²SCAN+rVV10 direct gap: 2.280 eV, spread 0.097 (2.271)
net moment: 0.714 μB/atom
mean inverse hole mass: 0.29 per electron mass, spread 0.07 (0.29)
mean inverse electron mass: 0.19 per electron mass, spread 0.18 (0.17)

Polymorph S3, which is taken as one ordered structure:
volume: 12.37 Å³/atom
r²SCAN+rVV10 gap: 1.280 eV
r²SCAN+rVV10 direct gap: 2.665 eV
net moment: 0.714 μB/atom
mean inverse hole mass: 0.59 per electron mass
mean inverse electron mass: 0.41 per electron mass

Polymorph F3 at 100 K: F3-1 100%. That is 1.0 effective orderings, and the weights are the potential's.
volume: 12.08 Å³/atom
r²SCAN+rVV10 gap: 1.602 eV
r²SCAN+rVV10 direct gap: 2.321 eV
net moment: 0.714 μB/atom
mean inverse hole mass: 0.19 per electron mass
mean inverse electron mass: 0.35 per electron mass

Polymorph F3 at 200 K: F3-1 100%. That is 1.0 effective orderings, and the weights are the potential's.
volume: 12.08 Å³/atom
r²SCAN+rVV10 gap: 1.602 eV
r²SCAN+rVV10 direct gap: 2.321 eV
net moment: 0.714 μB/atom
mean inverse hole mass: 0.19 per electron mass
mean inverse electron mass: 0.35 per electron mass

Polymorph F3 at 300 K: F3-1 100%. That is 1.0 effective orderings, and the weights are the potential's.
volume: 12.08 Å³/atom, spread 0.00 (12.08)
r²SCAN+rVV10 gap: 1.602 eV, spread 0.001 (1.602)
r²SCAN+rVV10 direct gap: 2.321 eV, spread 0.000 (2.321)
net moment: 0.714 μB/atom
mean inverse hole mass: 0.19 per electron mass, spread 0.00 (0.19)
mean inverse electron mass: 0.35 per electron mass, spread 0.00 (0.35)

Polymorph F3 at 450 K: F3-1 100%. That is 1.0 effective orderings, and DFT moved under 0.05% of the weight.
volume: 12.08 Å³/atom, spread 0.00 (12.08)
r²SCAN+rVV10 gap: 1.602 eV, spread 0.004 (1.602)
r²SCAN+rVV10 direct gap: 2.321 eV, spread 0.001 (2.321)
net moment: 0.714 μB/atom
mean inverse hole mass: 0.19 per electron mass, spread 0.00 (0.19)
mean inverse electron mass: 0.35 per electron mass, spread 0.00 (0.35)

Polymorph F3 at 600 K: F3-1 99%, F3-4 1.1%. That is 1.0 effective orderings, and DFT moved 0.2% of the weight.
volume: 12.08 Å³/atom, spread 0.00 (12.08)
r²SCAN+rVV10 gap: 1.603 eV, spread 0.012 (1.604)
r²SCAN+rVV10 direct gap: 2.321 eV, spread 0.002 (2.321)
net moment: 0.714 μB/atom
mean inverse hole mass: 0.19 per electron mass, spread 0.01 (0.19)
mean inverse electron mass: 0.35 per electron mass, spread 0.01 (0.35)

Polymorph F3 at 750 K: F3-1 96%, F3-4 3.9%. That is 1.1 effective orderings, and DFT moved 0.6% of the weight.
volume: 12.08 Å³/atom, spread 0.01 (12.08)
r²SCAN+rVV10 gap: 1.607 eV, spread 0.022 (1.607)
r²SCAN+rVV10 direct gap: 2.321 eV, spread 0.003 (2.321)
net moment: 0.714 μB/atom
mean inverse hole mass: 0.19 per electron mass, spread 0.01 (0.19)
mean inverse electron mass: 0.34 per electron mass, spread 0.02 (0.34)

Polymorph F3 at 900 K: F3-1 91%, F3-4 9.4%. That is 1.2 effective orderings, and DFT moved 1.1% of the weight.
volume: 12.08 Å³/atom, spread 0.01 (12.08)
r²SCAN+rVV10 gap: 1.613 eV, spread 0.033 (1.614)
r²SCAN+rVV10 direct gap: 2.320 eV, spread 0.005 (2.320)
net moment: 0.714 μB/atom
mean inverse hole mass: 0.19 per electron mass, spread 0.02 (0.19)
mean inverse electron mass: 0.34 per electron mass, spread 0.04 (0.34)

Polymorph F3 at 1050 K: F3-1 82%, F3-4 18%. That is 1.4 effective orderings, and DFT moved 1.6% of the weight.
volume: 12.07 Å³/atom, spread 0.02 (12.07)
r²SCAN+rVV10 gap: 1.622 eV, spread 0.043 (1.624)
r²SCAN+rVV10 direct gap: 2.318 eV, spread 0.006 (2.318)
net moment: 0.714 μB/atom
mean inverse hole mass: 0.20 per electron mass, spread 0.02 (0.20)
mean inverse electron mass: 0.33 per electron mass, spread 0.05 (0.33)

Polymorph F3 at 1200 K: F3-1 72%, F3-4 28%. That is 1.7 effective orderings, and DFT moved 2.0% of the weight.
volume: 12.07 Å³/atom, spread 0.02 (12.07)
r²SCAN+rVV10 gap: 1.634 eV, spread 0.051 (1.636)
r²SCAN+rVV10 direct gap: 2.317 eV, spread 0.007 (2.316)
net moment: 0.714 μB/atom
mean inverse hole mass: 0.20 per electron mass, spread 0.03 (0.20)
mean inverse electron mass: 0.31 per electron mass, spread 0.06 (0.31)

Polymorph F3 at 1500 K: F3-4 53%, F3-1 47%. That is 2.0 effective orderings, and DFT moved 1.9% of the weight.
volume: 12.06 Å³/atom, spread 0.02 (12.06)
r²SCAN+rVV10 gap: 1.662 eV, spread 0.056 (1.664)
r²SCAN+rVV10 direct gap: 2.313 eV, spread 0.008 (2.312)
net moment: 0.714 μB/atom
mean inverse hole mass: 0.22 per electron mass, spread 0.03 (0.22)
mean inverse electron mass: 0.28 per electron mass, spread 0.06 (0.28)

Polymorph F3 at 1800 K: F3-4 74%, F3-1 26%. That is 1.6 effective orderings, and DFT moved 1.2% of the weight.
volume: 12.05 Å³/atom, spread 0.02 (12.05)
r²SCAN+rVV10 gap: 1.685 eV, spread 0.049 (1.687)
r²SCAN+rVV10 direct gap: 2.309 eV, spread 0.007 (2.309)
net moment: 0.714 μB/atom
mean inverse hole mass: 0.23 per electron mass, spread 0.03 (0.23)
mean inverse electron mass: 0.26 per electron mass, spread 0.06 (0.26)

Polymorph S4, which is taken as one ordered structure:
volume: 12.31 Å³/atom
r²SCAN+rVV10 gap: 1.302 eV
r²SCAN+rVV10 direct gap: 2.628 eV
net moment: 0.714 μB/atom
mean inverse hole mass: 0.70 per electron mass
mean inverse electron mass: 0.40 per electron mass

Polymorph S5, which is taken as one ordered structure:
volume: 12.46 Å³/atom
r²SCAN+rVV10 gap: 1.732 eV
r²SCAN+rVV10 direct gap: 2.458 eV
net moment: 0.714 μB/atom
mean inverse hole mass: 0.63 per electron mass
mean inverse electron mass: 0.35 per electron mass

Polymorph F2 at 100 K: F2-1 70%, F2-7 30%. That is 1.7 effective orderings, and DFT moved 30% of the weight.
volume: 11.91 Å³/atom, spread 0.05 (11.94)
r²SCAN+rVV10 gap: 2.006 eV, spread 0.033 (2.027)
r²SCAN+rVV10 direct gap: 2.459 eV, spread 0.035 (2.437)
net moment: 0.714 μB/atom
mean inverse hole mass: 0.14 per electron mass, spread 0.02 (0.12)
mean inverse electron mass: 0.18 per electron mass, spread 0.01 (0.19)

Polymorph F2 at 200 K: F2-1 57%, F2-7 43%. That is 2.0 effective orderings, and DFT moved 43% of the weight.
volume: 11.89 Å³/atom, spread 0.06 (11.94)
r²SCAN+rVV10 gap: 1.996 eV, spread 0.036 (2.027)
r²SCAN+rVV10 direct gap: 2.470 eV, spread 0.038 (2.437)
net moment: 0.714 μB/atom
mean inverse hole mass: 0.14 per electron mass, spread 0.02 (0.12)
mean inverse electron mass: 0.17 per electron mass, spread 0.01 (0.19)

Polymorph F2 at 300 K: F2-7 52%, F2-1 48%. That is 2.0 effective orderings, and DFT moved 51% of the weight.
volume: 11.88 Å³/atom, spread 0.06 (11.94)
r²SCAN+rVV10 gap: 1.990 eV, spread 0.036 (2.026)
r²SCAN+rVV10 direct gap: 2.477 eV, spread 0.038 (2.437)
net moment: 0.714 μB/atom
mean inverse hole mass: 0.15 per electron mass, spread 0.02 (0.12)
mean inverse electron mass: 0.17 per electron mass, spread 0.01 (0.19)

Polymorph F2 at 450 K: F2-7 62%, F2-1 38%. That is 1.9 effective orderings, and DFT moved 56% of the weight.
volume: 11.87 Å³/atom, spread 0.06 (11.93)
r²SCAN+rVV10 gap: 1.982 eV, spread 0.035 (2.023)
r²SCAN+rVV10 direct gap: 2.484 eV, spread 0.037 (2.441)
net moment: 0.714 μB/atom
mean inverse hole mass: 0.15 per electron mass, spread 0.02 (0.13)
mean inverse electron mass: 0.17 per electron mass, spread 0.01 (0.19)

Polymorph F2 at 600 K: F2-7 69%, F2-1 31%. That is 1.8 effective orderings, and DFT moved 53% of the weight.
volume: 11.86 Å³/atom, spread 0.05 (11.92)
r²SCAN+rVV10 gap: 1.977 eV, spread 0.033 (2.016)
r²SCAN+rVV10 direct gap: 2.489 eV, spread 0.036 (2.448)
net moment: 0.714 μB/atom
mean inverse hole mass: 0.16 per electron mass, spread 0.02 (0.13)
mean inverse electron mass: 0.17 per electron mass, spread 0.02 (0.18)

Polymorph F2 at 750 K: F2-7 73%, F2-1 26%, F2-31 1.1%. That is 1.7 effective orderings, and DFT moved 46% of the weight.
volume: 11.86 Å³/atom, spread 0.05 (11.91)
r²SCAN+rVV10 gap: 1.974 eV, spread 0.032 (2.007)
r²SCAN+rVV10 direct gap: 2.492 eV, spread 0.035 (2.456)
net moment: 0.714 μB/atom
mean inverse hole mass: 0.16 per electron mass, spread 0.02 (0.13)
mean inverse electron mass: 0.16 per electron mass, spread 0.02 (0.18)

Polymorph F2 at 900 K: F2-7 76%, F2-1 22%, F2-31 2.9%. That is 1.6 effective orderings, and DFT moved 38% of the weight.
volume: 11.85 Å³/atom, spread 0.05 (11.90)
r²SCAN+rVV10 gap: 1.973 eV, spread 0.032 (2.001)
r²SCAN+rVV10 direct gap: 2.493 eV, spread 0.037 (2.462)
net moment: 0.714 μB/atom
mean inverse hole mass: 0.16 per electron mass, spread 0.03 (0.14)
mean inverse electron mass: 0.16 per electron mass, spread 0.02 (0.17)

Polymorph F2 at 1050 K: F2-7 76%, F2-1 19%, F2-31 5.9%. That is 1.6 effective orderings, and DFT moved 32% of the weight.
volume: 11.85 Å³/atom, spread 0.05 (11.89)
r²SCAN+rVV10 gap: 1.974 eV, spread 0.033 (1.998)
r²SCAN+rVV10 direct gap: 2.491 eV, spread 0.041 (2.464)
net moment: 0.714 μB/atom
mean inverse hole mass: 0.15 per electron mass, spread 0.03 (0.13)
mean inverse electron mass: 0.16 per electron mass, spread 0.03 (0.16)

Polymorph F2 at 1200 K: F2-7 74%, F2-1 16%, F2-31 10%. That is 1.7 effective orderings, and DFT moved 27% of the weight.
volume: 11.85 Å³/atom, spread 0.05 (11.88)
r²SCAN+rVV10 gap: 1.976 eV, spread 0.035 (1.997)
r²SCAN+rVV10 direct gap: 2.488 eV, spread 0.045 (2.462)
net moment: 0.714 μB/atom
mean inverse hole mass: 0.15 per electron mass, spread 0.04 (0.13)
mean inverse electron mass: 0.15 per electron mass, spread 0.04 (0.15)

Polymorph F2 at 1500 K: F2-7 67%, F2-31 21%, F2-1 12%. That is 2.0 effective orderings, and DFT moved 22% of the weight.
volume: 11.86 Å³/atom, spread 0.05 (11.88)
r²SCAN+rVV10 gap: 1.983 eV, spread 0.040 (2.001)
r²SCAN+rVV10 direct gap: 2.476 eV, spread 0.055 (2.452)
net moment: 0.714 μB/atom
mean inverse hole mass: 0.14 per electron mass, spread 0.05 (0.12)
mean inverse electron mass: 0.14 per electron mass, spread 0.05 (0.13)

Polymorph F2 at 1800 K: F2-7 57%, F2-31 34%, F2-1 9.0%. That is 2.2 effective orderings, and DFT moved 18% of the weight.
volume: 11.87 Å³/atom, spread 0.05 (11.88)
r²SCAN+rVV10 gap: 1.992 eV, spread 0.043 (2.007)
r²SCAN+rVV10 direct gap: 2.462 eV, spread 0.062 (2.440)
net moment: 0.714 μB/atom
mean inverse hole mass: 0.12 per electron mass, spread 0.06 (0.10)
mean inverse electron mass: 0.12 per electron mass, spread 0.06 (0.11)

Polymorph S8, which is taken as one ordered structure:
volume: 12.38 Å³/atom
r²SCAN+rVV10 gap: 2.123 eV
r²SCAN+rVV10 direct gap: 2.743 eV
net moment: 0.714 μB/atom
mean inverse hole mass: 0.71 per electron mass
mean inverse electron mass: 0.55 per electron mass

Polymorph S973, which is taken as one ordered structure:
volume: 11.29 Å³/atom
r²SCAN+rVV10 gap: 2.239 eV
r²SCAN+rVV10 direct gap: 2.704 eV
net moment: 0.714 μB/atom
mean inverse hole mass: 0.42 per electron mass
mean inverse electron mass: 0.97 per electron mass

Polymorph S737, which is taken as one ordered structure:
volume: 13.49 Å³/atom
r²SCAN+rVV10 gap: 1.962 eV
r²SCAN+rVV10 direct gap: 2.139 eV
net moment: 0.714 μB/atom
mean inverse hole mass: 0.40 per electron mass
mean inverse electron mass: 1.70 per electron mass

Polymorph S848, which is taken as one ordered structure:
volume: 12.52 Å³/atom
r²SCAN+rVV10 gap: 0.243 eV
r²SCAN+rVV10 direct gap: 1.752 eV
net moment: 0.714 μB/atom
mean inverse hole mass: 1.11 per electron mass
mean inverse electron mass: 1.42 per electron mass

The average r²SCAN+rVV10 gap of polymorph F2 at 300 K, as each ordering's share times its value:
F2-7: 0.5196 × 1.955 = 1.0158
F2-1: 0.4804 × 2.027 = 0.9737
The sum is 1.9895 over shares of 1.0000, which gives 1.989 eV.

The average r²SCAN+rVV10 gap of polymorph F2 at 900 K, as each ordering's share times its value:
F2-7: 0.7552 × 1.955 = 1.4763
F2-1: 0.2161 × 2.027 = 0.4380
F2-31: 0.0287 × 2.045 = 0.0587
The sum is 1.9731 over shares of 1.0000, which gives 1.973 eV.

The average r²SCAN+rVV10 gap of polymorph F3 at 900 K, as each ordering's share times its value:
F3-1: 0.9059 × 1.602 = 1.4514
F3-4: 0.0941 × 1.714 = 0.1613
The sum is 1.6127 over shares of 1.0000, which gives 1.613 eV.

The average r²SCAN+rVV10 gap of polymorph F1 at 900 K, as each ordering's share times its value:
F1-1: 0.8266 × 1.955 = 1.6158
F1-5: 0.1734 × 1.846 = 0.3201
The sum is 1.9359 over shares of 1.0000, which gives 1.936 eV.

The mean density of states of polymorph F2 at 300 K, per eV and atom, every 0.2 eV from -8 eV, with each ordering's valence top or Fermi level at 0:
0.27 0.19 0.13 0.17 0.16 0.23 0.45 0.48 0.30 0.31 0.43 0.53 0.56 0.63 0.72 0.75 0.82 0.77 0.76 0.77 0.70 0.66 0.66 0.61 0.55 0.50 0.51 0.46 0.54 0.55 0.46 0.41 0.33 0.20 0.14 0.16 0.12 0.14 0.18 0.17 0.10 0.01 0.00 0.00 0.00 0.00 0.00 0.00 0.00 0.01 0.13 0.19 0.28 0.41 0.43 0.50 0.62 0.67 0.57 0.56 0.61 0.60 0.62 0.58 0.62 0.61 0.58 0.57 0.53 0.49 0.45 0.45 0.45 0.47 0.41 0.40 0.43 0.39 0.39 0.36 0.34

The mean density of states of polymorph F2 at 900 K, per eV and atom, every 0.2 eV from -8 eV, with each ordering's valence top or Fermi level at 0:
0.26 0.18 0.17 0.20 0.17 0.21 0.40 0.47 0.30 0.31 0.43 0.54 0.58 0.64 0.71 0.72 0.81 0.78 0.77 0.77 0.68 0.66 0.68 0.62 0.55 0.50 0.53 0.46 0.51 0.56 0.46 0.38 0.37 0.23 0.14 0.15 0.10 0.12 0.17 0.18 0.10 0.01 0.00 0.00 0.00 0.00 0.00 0.00 0.00 0.01 0.15 0.19 0.31 0.42 0.42 0.47 0.59 0.65 0.56 0.56 0.62 0.61 0.63 0.58 0.63 0.60 0.59 0.54 0.52 0.50 0.46 0.48 0.48 0.47 0.42 0.39 0.42 0.39 0.39 0.35 0.32

The mean density of states of polymorph F3 at 300 K, per eV and atom, every 0.2 eV from -8 eV, with each ordering's valence top or Fermi level at 0:
0.05 0.14 0.35 0.48 0.42 0.32 0.24 0.14 0.06 0.12 0.29 0.47 0.68 0.69 0.75 0.79 0.89 0.80 0.75 0.76 0.81 0.75 0.72 0.68 0.68 0.53 0.43 0.49 0.55 0.48 0.36 0.25 0.30 0.21 0.09 0.08 0.13 0.15 0.15 0.06 0.13 0.01 0.00 0.00 0.00 0.00 0.00 0.00 0.03 0.06 0.15 0.25 0.31 0.46 0.49 0.68 0.73 0.71 0.70 0.58 0.57 0.56 0.57 0.54 0.62 0.51 0.50 0.48 0.48 0.44 0.46 0.48 0.46 0.45 0.43 0.38 0.38 0.40 0.37

The mean density of states of polymorph F3 at 900 K, per eV and atom, every 0.2 eV from -8 eV, with each ordering's valence top or Fermi level at 0:
0.05 0.13 0.33 0.47 0.42 0.33 0.25 0.14 0.06 0.12 0.29 0.46 0.68 0.69 0.75 0.79 0.88 0.79 0.76 0.75 0.80 0.74 0.72 0.69 0.68 0.54 0.43 0.50 0.55 0.49 0.37 0.25 0.29 0.21 0.09 0.08 0.13 0.15 0.15 0.07 0.12 0.01 0.00 0.00 0.00 0.00 0.00 0.00 0.03 0.06 0.15 0.24 0.30 0.46 0.49 0.67 0.73 0.71 0.69 0.59 0.57 0.56 0.57 0.54 0.61 0.52 0.50 0.48 0.48 0.44 0.46 0.48 0.45 0.45

The mean density of states of polymorph F1 at 300 K, per eV and atom, every 0.2 eV from -8 eV, with each ordering's valence top or Fermi level at 0:
0.09 0.06 0.27 0.48 0.52 0.41 0.17 0.16 0.09 0.09 0.28 0.35 0.61 0.61 0.67 0.71 0.86 0.92 0.76 0.77 0.81 0.72 0.69 0.72 0.72 0.56 0.39 0.41 0.63 0.40 0.42 0.35 0.31 0.26 0.13 0.10 0.14 0.21 0.15 0.19 0.08 0.00 0.00 0.00 0.00 0.00 0.00 0.00 0.00 0.00 0.03 0.22 0.27 0.39 0.53 0.67 0.84 0.65 0.53 0.57 0.61 0.62 0.69 0.51 0.49 0.53 0.59 0.55 0.42 0.43 0.52 0.51 0.56 0.61 0.48 0.39 0.37

The mean density of states of polymorph F1 at 900 K, per eV and atom, every 0.2 eV from -8 eV, with each ordering's valence top or Fermi level at 0:
0.13 0.07 0.24 0.42 0.48 0.39 0.20 0.19 0.12 0.12 0.28 0.35 0.59 0.61 0.66 0.71 0.84 0.91 0.77 0.77 0.80 0.72 0.70 0.72 0.71 0.58 0.43 0.44 0.62 0.42 0.42 0.35 0.31 0.26 0.14 0.11 0.13 0.19 0.14 0.19 0.08 0.00 0.00 0.00 0.00 0.00 0.00 0.00 0.00 0.02 0.06 0.22 0.28 0.38 0.50 0.62 0.79 0.65 0.53 0.56 0.59 0.62 0.68 0.53 0.51 0.54 0.59 0.55 0.43 0.44 0.51 0.51 0.55 0.59 0.47 0.39 0.38

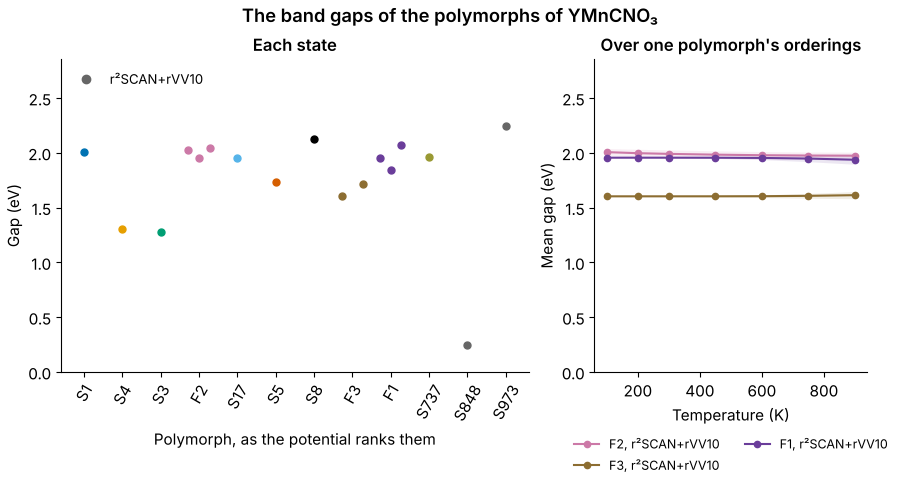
Left, the gaps of each polymorph's states that have DFT; in r²SCAN+rVV10 S1 has 2.01 eV. Right, each polymorph with shared sites averaged over its own static orderings alone, with their spread shaded. In r²SCAN+rVV10 F2 has 1.99 eV at 300 K and 1.97 at 900 K; F3 has 1.60 eV at 300 K and 1.61 at 900 K; F1 has 1.95 eV at 300 K and 1.94 at 900 K.

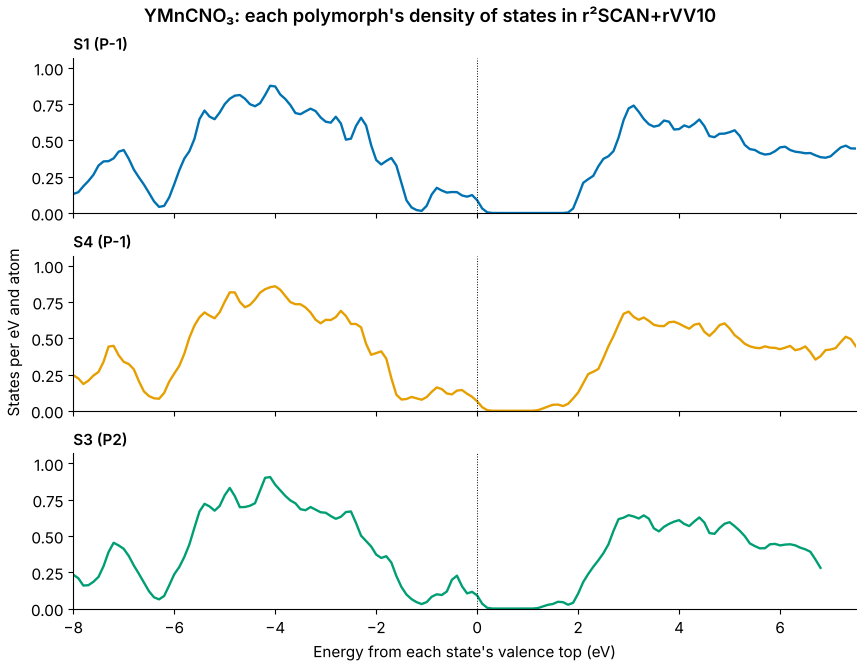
The density of states of S1, S4 and S3, the lowest 3 polymorphs in the potential at 300 K that have DFT. Each state's valence top is put at 0, and each is smeared by 0.1 eV.
